# Field gradients at the nuclei: PoGeO3, polymorph S7

The nominal charges in PoGeO3 are Po +2, Ge +4 and O -2.

A nucleus with a spin above 1/2 isn't spherical, so its energy depends on its direction in the gradient of the electric field at its site. That gradient is a traceless tensor, zero at a cubic site, and comes mostly from the atom's own p and d electrons close to the nucleus. It is therefore a sensitive mark of how a site is bonded. Its principal values are ordered so that |Vxx| ≤ |Vyy| ≤ |Vzz|, and it is described by Vzz and the asymmetry η = |Vxx − Vyy|/|Vzz|. The sign of Vzz means little where η is near 1.

VASP finds the tensor from the all-electron density that the PAW method rebuilds inside each atom. The structures are held as they were relaxed in r²SCAN+rVV10, and the dispersion term, which hardly touches the density, is left out here. Each run is made in r²SCAN and again in LAK, a meta-GGA of another design, and the difference is the error bar. Each functional has its own zero of total energy, so the two energies can't be compared. The bar shows how far a value hangs on the functional, and leaves out the error of the structure, vibrations and spin–orbit coupling. Like atoms' values are averaged. A gradient under 0.005×10²¹ V/m² is within the numerical noise, and gets no η or coupling.

The coupling C_Q = eQVzz/h sets the levels of H = h C_Q [3Iz² − I(I + 1) + η(Ix² − Iy²)]/(4I(2I − 1)), whose transitions in no magnetic field are the lines of quadrupole resonance. Nuclear constants, which are inputs: ¹⁷O, spin 5/2, Q = -25.6 mb; ⁷³Ge, spin 9/2, Q = -196 mb.

Polymorph S7 has the space group Cc and 20 atoms in its cell. Taken as metals: Po. Within 0.1 Å S7 has the symmetry C2/c, so small splittings between sites which that makes alike may be left over from the relaxation.

For reference, GeO2, PoO2 and Po are relaxed in the same way and put through the same calculation. They made up the lowest mixture of competing phases at 0 K in the learned potential of the structure search. DFT may favour another mixture, so a sample that split could hold other phases, with other spectra.

## PoGeO3, polymorph S7

Within 0.02 Å its space group is Cc, and its cell of 20 atoms has these vectors in Å, which fix x, y and z: a₁ = (4.8670, -0.0258, 0.3379); a₂ = (-1.7670, 6.6230, -0.0690); a₃ = (0.2880, -3.3820, 8.6023). Each atom's number in VASP's tables for this cell (a supercell has its own), its site and its fractional coordinates are:

```
  1 O1    0.86485 0.89530 0.08459
  2 O1    0.36501 0.81054 0.91538
  3 O2    0.63303 0.03853 0.76260
  4 O3    0.16718 0.96617 0.59313
  5 O2    0.13302 0.27598 0.23745
  6 O3    0.66684 0.37313 0.40693
  7 O4    0.33327 0.62692 0.59300
  8 O5    0.86784 0.72429 0.76260
  9 O4    0.83271 0.03387 0.40690
 10 O5    0.36764 0.96167 0.23734
 11 O6    0.63589 0.18978 0.08460
 12 O6    0.13608 0.10505 0.91538
 13 Ge1   0.75050 0.95771 0.91485
 14 Ge2   0.75030 0.13110 0.26157
 15 Ge2   0.25034 0.86901 0.73838
 16 Ge1   0.25037 0.04267 0.08512
 17 Po1   0.74807 0.72011 0.44217
 18 Po2   0.24977 0.60311 0.20567
 19 Po2   0.74969 0.39730 0.79452
 20 Po1   0.24759 0.27775 0.55782
```

| Site | Atoms in the cell | Neighbours (within 1.2 times either atom's nearest, as they are or scaled by covalent radii, with no atom but hydrogen between; a cation among anions lists only those) |
| --- | --- | --- |
| O1 | 2 | 3 Ge at 1.89–1.98 Å |
| O2 | 2 | 2 Ge at 1.88–1.91 Å; 1 Po at 2.28 Å |
| O3 | 2 | 1 Ge at 1.82 Å; 2 Po at 2.21–2.44 Å |
| O4 | 2 | 1 Ge at 1.82 Å; 2 Po at 2.22–2.42 Å |
| O5 | 2 | 2 Ge at 1.88–1.90 Å; 1 Po at 2.29 Å |
| O6 | 2 | 3 Ge at 1.89–1.98 Å |
| Ge1 | 2 | 6 O at 1.88–1.94 Å |
| Ge2 | 2 | 6 O at 1.82–1.98 Å |
| Po1 | 2 | 4 O at 2.21–2.44 Å |
| Po2 | 2 | 2 O at 2.28 Å |

The main run is in r²SCAN, on a 5×4×3 mesh of k-points. Its settings, its last cycles and its gradients are:

```
ENCUT = 600
LASPH = True
EDIFF = 4e-06
ISMEAR = 0
SIGMA = 0.03
METAGGA = R2SCAN
LEFG = True

       N       E                     dE             d eps       ncg     rms          rms(c)
DAV:  10    -0.391316675067E+03    0.17595E-03   -0.42265E-04 12824   0.413E-01    0.114E-01
DAV:  11    -0.391316670914E+03    0.41529E-05   -0.10597E-04 11688   0.779E-02    0.980E-02
DAV:  12    -0.391316670640E+03    0.27483E-06   -0.27006E-06  4864   0.243E-02
   1 F= -.39131667E+03 E0= -.39131667E+03  d E =-.288446E-68

Electric field gradients (V/A^2)
---------------------------------------------------------------------
 ion       V_xx      V_yy      V_zz      V_xy      V_xz      V_yz
---------------------------------------------------------------------
   1      32.780   -55.708    22.927     6.996     7.422    -2.325
   2      34.468   -55.751    21.283     6.967    -5.695     1.929
   3      -7.043    41.270   -34.227    15.647    60.885   -16.650
   4     -51.402    53.441    -2.039    -2.769    51.763   -35.332
   5       9.440    40.346   -49.786    14.076   -54.522    20.089
   6     -36.310    52.135   -15.826    -6.686   -56.676    35.689
   7     -35.049    50.185   -15.137    -4.399   -58.322    35.220
   8       9.469    40.537   -50.006    14.151   -54.564    20.143
   9     -50.667    51.449    -0.783    -0.608    53.395   -34.644
  10      -7.033    41.444   -34.411    15.792    60.842   -16.901
  11      34.418   -55.671    21.253     7.002    -5.766     1.805
  12      32.782   -55.659    22.877     7.054     7.551    -2.284
  13     -31.090    28.030     3.060    -3.757    -2.639     0.246
  14       5.967    -1.314    -4.653    12.222     0.896     1.040
  15       5.713    -1.349    -4.364    12.272     1.287     0.422
  16     -31.247    27.968     3.279    -3.723    -2.607     0.223
  17    -268.881   647.073  -378.192    58.623    -9.182     7.524
  18    -788.073  2125.745 -1337.672    -0.199    63.499    29.510
  19    -782.013  2125.641 -1343.628     1.083     9.808    26.736
  20    -274.100   647.413  -373.312    57.934    27.153    16.489
```

For an error bar it is repeated in LAK, on a 5×4×3 mesh of k-points. Its settings, its last cycles and its gradients are:

```
ENCUT = 600
LASPH = True
EDIFF = 4e-06
ISMEAR = 0
SIGMA = 0.03
METAGGA = LAK
LEFG = True

       N       E                     dE             d eps       ncg     rms          rms(c)
DAV:  12     0.184109705617E+03   -0.95836E-05   -0.59359E-06  4952   0.309E-02    0.702E-03
DAV:  13     0.184109698627E+03   -0.69895E-05   -0.18251E-06  4312   0.277E-02    0.362E-03
DAV:  14     0.184109700578E+03    0.19511E-05   -0.17902E-06  4216   0.181E-02
   1 F= 0.18410970E+03 E0= 0.18410970E+03  d E =-.201345E-71

Electric field gradients (V/A^2)
---------------------------------------------------------------------
 ion       V_xx      V_yy      V_zz      V_xy      V_xz      V_yz
---------------------------------------------------------------------
   1      30.531   -51.337    20.806     6.579     7.161    -2.744
   2      32.166   -51.398    19.232     6.464    -5.479     2.391
   3      -6.266    38.737   -32.471    15.706    58.685   -17.165
   4     -49.189    50.154    -0.965    -3.049    48.729   -35.046
   5       9.619    37.764   -47.383    14.036   -52.525    20.494
   6     -34.977    48.886   -13.909    -6.981   -53.639    35.281
   7     -33.649    46.869   -13.221    -4.720   -55.256    34.794
   8       9.628    37.961   -47.588    14.112   -52.564    20.551
   9     -48.373    48.083     0.290    -0.907    50.338   -34.347
  10      -6.270    38.915   -32.646    15.849    58.629   -17.416
  11      32.129   -51.327    19.199     6.511    -5.545     2.272
  12      30.537   -51.299    20.762     6.632     7.290    -2.706
  13     -29.885    27.035     2.850    -2.990    -2.528     0.311
  14       6.137    -2.358    -3.779    12.609     0.812     0.956
  15       5.971    -2.342    -3.629    12.569     1.239     0.313
  16     -29.849    27.002     2.847    -3.029    -2.471     0.281
  17    -317.142   744.134  -426.992    67.397    -9.818     8.673
  18    -804.771  2172.365 -1367.594    -3.085    64.756    30.507
  19    -798.499  2172.120 -1373.620    -1.771    10.366    27.263
  20    -322.706   744.537  -421.831    66.656    28.279    18.625
```

At Ge1, atom 13 of the table, the tensor's principal values are 3.36, 28.24 and -31.60 V/Å². As 1 V/Å² is 10²⁰ V/m², Vzz = -3.160×10²¹ V/m², and η = |0.336 − (2.824)|/3.160 = 0.79. Its coupling is C_Q = eQVzz/h = 0.02418 × (-196) × (-3.160) = 14.976 MHz.

| Site | Atoms | Vzz (10²¹ V/m²) | η |
| --- | --- | --- | --- |
| O1 | 2 | -5.636 ± 0.435 | 0.31 ± 0.01 |
| O2 | 2 | -8.699 ± 0.319 | 0.06 ± 0.01 |
| O3 | 2 | -8.612 ± 0.462 | 0.78 ± 0.04 |
| O4 | 2 | -8.714 ± 0.469 | 0.71 ± 0.03 |
| O5 | 2 | -8.717 ± 0.320 | 0.06 ± 0.01 |
| O6 | 2 | -5.630 ± 0.434 | 0.32 ± 0.02 |
| Ge1 | 2 | -3.160 ± 0.139 | 0.79 ± 0.01 |
| Ge2 | 2 | +1.510 ± 0.010 | 0.39 ± 0.11 |
| Po1 | 2 | +65.111 ± 9.764 | 0.17 ± 0.02 |
| Po2 | 2 | +212.592 ± 4.656 | 0.26 ± <0.01 |

| Site | Nucleus | C_Q (MHz) | Lines with no applied or hyperfine field (MHz) |
| --- | --- | --- | --- |
| O1 | ¹⁷O | +3.49 ± 0.27 | 0.58, 1.03 |
| O2 | ¹⁷O | +5.38 ± 0.20 | 0.81, 1.61 |
| O3 | ¹⁷O | +5.33 ± 0.29 | 1.21, 1.46 |
| O4 | ¹⁷O | +5.39 ± 0.29 | 1.17, 1.50 |
| O5 | ¹⁷O | +5.40 ± 0.20 | 0.81, 1.62 |
| O6 | ¹⁷O | +3.49 ± 0.27 | 0.58, 1.03 |
| Ge1 | ⁷³Ge | +14.98 ± 0.66 | 1.93, 1.33, 1.65, 2.37 |
| Ge2 | ⁷³Ge | -7.16 ± 0.05 | 0.57, 0.55, 0.87, 1.18 |

## GeO2, a competing phase

Within 0.02 Å its space group is P42/mnm, and its cell of 6 atoms has these vectors in Å, which fix x, y and z: a₁ = (0.0000, 0.0000, 2.8762); a₂ = (4.4013, 0.0000, 0.0000); a₃ = (0.0000, 4.4013, 0.0000). Each atom's number in VASP's tables for this cell (a supercell has its own), its site and its fractional coordinates are:

```
  1 O1    0.50000 0.80570 0.19430
  2 O1    0.50000 0.19430 0.80570
  3 O1    0.00000 0.69430 0.69430
  4 O1    0.00000 0.30570 0.30570
  5 Ge1   0.50000 0.50000 0.50000
  6 Ge1   0.00000 0.00000 0.00000
```

| Site | Atoms in the cell | Neighbours (within 1.2 times either atom's nearest, as they are or scaled by covalent radii, with no atom but hydrogen between; a cation among anions lists only those) |
| --- | --- | --- |
| O1 | 4 | 3 Ge at 1.88–1.90 Å |
| Ge1 | 2 | 6 O at 1.88–1.90 Å |

The main run is in r²SCAN, on a 8×5×5 mesh of k-points. Its settings, its last cycles and its gradients are:

```
ENCUT = 600
LASPH = True
EDIFF = 1.2e-06
ISMEAR = 0
SIGMA = 0.03
METAGGA = R2SCAN
LEFG = True

       N       E                     dE             d eps       ncg     rms          rms(c)
DAV:   7    -0.626637873747E+02   -0.84098E-06   -0.57810E-05  3724   0.231E-01    0.414E-02
DAV:   8    -0.626637941944E+02   -0.68197E-05   -0.30839E-05  3712   0.873E-02    0.317E-02
DAV:   9    -0.626637939460E+02    0.24833E-06   -0.61513E-07  1740   0.126E-02
   1 F= -.62663794E+02 E0= -.62663794E+02  d E =-.264633E-21

Electric field gradients (V/A^2)
---------------------------------------------------------------------
 ion       V_xx      V_yy      V_zz      V_xy      V_xz      V_yz
---------------------------------------------------------------------
   1     -30.052   -30.052    60.104  -102.314    -0.000     0.000
   2     -30.052   -30.052    60.104  -102.314     0.000    -0.000
   3     -30.052   -30.052    60.104   102.314    -0.000     0.000
   4     -30.052   -30.052    60.104   102.314    -0.000     0.000
   5      15.585    15.585   -31.169    -7.640     0.000     0.000
   6      15.585    15.585   -31.169     7.640    -0.000     0.000
```

For an error bar it is repeated in LAK, on a 8×5×5 mesh of k-points. Its settings, its last cycles and its gradients are:

```
ENCUT = 600
LASPH = True
EDIFF = 1.2e-06
ISMEAR = 0
SIGMA = 0.03
METAGGA = LAK
LEFG = True

       N       E                     dE             d eps       ncg     rms          rms(c)
DAV:  12    -0.514874194253E+01   -0.83595E-05   -0.34264E-07  1488   0.682E-03    0.187E-03
DAV:  13    -0.514874052344E+01    0.14191E-05   -0.12493E-07  1452   0.726E-03    0.102E-03
DAV:  14    -0.514874157988E+01   -0.10564E-05   -0.64924E-08  1452   0.412E-03
   1 F= -.51487416E+01 E0= -.51487416E+01  d E =-.208946E-21

Electric field gradients (V/A^2)
---------------------------------------------------------------------
 ion       V_xx      V_yy      V_zz      V_xy      V_xz      V_yz
---------------------------------------------------------------------
   1     -28.787   -28.787    57.574   -98.919    -0.000     0.000
   2     -28.787   -28.787    57.574   -98.919     0.000    -0.000
   3     -28.787   -28.787    57.574    98.919     0.000     0.000
   4     -28.787   -28.787    57.574    98.919    -0.000    -0.000
   5      15.217    15.217   -30.434    -8.056    -0.000     0.000
   6      15.217    15.217   -30.434     8.056     0.000     0.000
```

At Ge1, atom 5 of the table, the tensor's principal values are 7.95, 23.23 and -31.17 V/Å². As 1 V/Å² is 10²⁰ V/m², Vzz = -3.117×10²¹ V/m², and η = |0.795 − (2.323)|/3.117 = 0.49. Its coupling is C_Q = eQVzz/h = 0.02418 × (-196) × (-3.117) = 14.772 MHz.

| Site | Atoms | Vzz (10²¹ V/m²) | η |
| --- | --- | --- | --- |
| O1 | 4 | -13.237 ± 0.466 | 0.09 ± 0.01 |
| Ge1 | 2 | -3.117 ± 0.074 | 0.49 ± 0.04 |

| Site | Nucleus | C_Q (MHz) | Lines with no applied or hyperfine field (MHz) |
| --- | --- | --- | --- |
| O1 | ¹⁷O | +8.19 ± 0.29 | 1.24, 2.45 |
| Ge1 | ⁷³Ge | +14.77 ± 0.35 | 1.35, 1.15, 1.76, 2.41 |

## PoO2, a competing phase

Within 0.02 Å its space group is Pbca, and its cell of 24 atoms has these vectors in Å, which fix x, y and z: a₁ = (0.0000, 0.0000, -5.7173); a₂ = (0.0000, -5.7424, 0.0000); a₃ = (-10.8197, 0.0000, 0.0000). Each atom's number in VASP's tables for this cell (a supercell has its own), its site and its fractional coordinates are:

```
  1 O1    0.75042 0.21649 0.27954
  2 O1    0.25042 0.78351 0.72046
  3 O1    0.24868 0.71654 0.22131
  4 O1    0.74868 0.28346 0.77870
  5 O1    0.24868 0.28346 0.72131
  6 O1    0.74868 0.71654 0.27870
  7 O1    0.75042 0.78351 0.77954
  8 O1    0.25042 0.21649 0.22046
  9 O2    0.36555 0.40890 0.95206
 10 O2    0.86555 0.59110 0.04794
 11 O2    0.63520 0.90904 0.54836
 12 O2    0.13520 0.09096 0.45164
 13 O2    0.63520 0.09096 0.04836
 14 O2    0.13520 0.90904 0.95164
 15 O2    0.36555 0.59110 0.45206
 16 O2    0.86555 0.40890 0.54794
 17 Po1   0.46722 0.90471 0.36228
 18 Po1   0.96722 0.09529 0.63772
 19 Po1   0.53225 0.40437 0.13769
 20 Po1   0.03225 0.59563 0.86231
 21 Po1   0.53225 0.59563 0.63769
 22 Po1   0.03225 0.40437 0.36231
 23 Po1   0.46722 0.09529 0.86228
 24 Po1   0.96722 0.90471 0.13772
```

| Site | Atoms in the cell | Neighbours (within 1.2 times either atom's nearest, as they are or scaled by covalent radii, with no atom but hydrogen between; a cation among anions lists only those) |
| --- | --- | --- |
| O1 | 8 | 2 Po at 2.14–2.25 Å |
| O2 | 8 | 3 Po at 2.13–2.39 Å |
| Po1 | 8 | 5 O at 2.13–2.38 Å |

The main run is in r²SCAN, on a 4×4×2 mesh of k-points. Its settings, its last cycles and its gradients are:

```
ENCUT = 600
LASPH = True
EDIFF = 4.8e-06
ISMEAR = 0
SIGMA = 0.03
METAGGA = R2SCAN
LEFG = True

       N       E                     dE             d eps       ncg     rms          rms(c)
DAV:   6    -0.596951578671E+03   -0.12929E-04   -0.76744E-05  8096   0.858E-02    0.235E-02
DAV:   7    -0.596951585994E+03   -0.73230E-05   -0.23225E-05  5360   0.411E-02    0.746E-03
DAV:   8    -0.596951585257E+03    0.73753E-06   -0.57100E-06  3752   0.384E-02
   1 F= -.59695159E+03 E0= -.59695159E+03  d E =-.297421E-32

Electric field gradients (V/A^2)
---------------------------------------------------------------------
 ion       V_xx      V_yy      V_zz      V_xy      V_xz      V_yz
---------------------------------------------------------------------
   1      -6.375   -15.635    22.011   -14.064    47.667    23.822
   2      -6.375   -15.635    22.011   -14.064   -47.667   -23.822
   3      -5.878   -15.410    21.288    14.520    48.161   -22.756
   4      -5.878   -15.410    21.288    14.520   -48.161    22.756
   5      -5.878   -15.410    21.288   -14.520    48.161    22.756
   6      -5.878   -15.410    21.288   -14.520   -48.161   -22.756
   7      -6.375   -15.635    22.011    14.064    47.667   -23.822
   8      -6.375   -15.635    22.011    14.064   -47.667    23.822
   9      17.698    18.795   -36.493    43.127    24.648   -38.645
  10      17.698    18.795   -36.493    43.127   -24.648    38.645
  11      16.860    18.957   -35.817   -42.968    24.504    39.138
  12      16.860    18.957   -35.817   -42.968   -24.504   -39.138
  13      16.860    18.957   -35.817    42.968    24.504   -39.138
  14      16.860    18.957   -35.817    42.968   -24.504    39.138
  15      17.698    18.795   -36.493   -43.127    24.648    38.645
  16      17.698    18.795   -36.493   -43.127   -24.648   -38.645
  17      83.585  -242.294   158.710    73.527    24.499    48.786
  18      83.585  -242.294   158.710    73.527   -24.499   -48.786
  19      81.601  -241.568   159.966   -78.767    21.780   -56.463
  20      81.601  -241.568   159.966   -78.767   -21.780    56.463
  21      81.601  -241.568   159.966    78.767    21.780    56.463
  22      81.601  -241.568   159.966    78.767   -21.780   -56.463
  23      83.585  -242.294   158.710   -73.527    24.499   -48.786
  24      83.585  -242.294   158.710   -73.527   -24.499    48.786
```

For an error bar it is repeated in LAK, on a 4×4×2 mesh of k-points. Its settings, its last cycles and its gradients are:

```
ENCUT = 600
LASPH = True
EDIFF = 4.8e-06
ISMEAR = 0
SIGMA = 0.03
METAGGA = LAK
LEFG = True

       N       E                     dE             d eps       ncg     rms          rms(c)
DAV:   6     0.333624920422E+03   -0.17024E-03   -0.38029E-04  8584   0.182E-01    0.585E-02
DAV:   7     0.333624856034E+03   -0.64387E-04   -0.14216E-04  8536   0.912E-02    0.129E-02
DAV:   8     0.333624859102E+03    0.30676E-05   -0.11454E-05  4128   0.382E-02
   1 F= 0.33362486E+03 E0= 0.33362486E+03  d E =-.258970E-37

Electric field gradients (V/A^2)
---------------------------------------------------------------------
 ion       V_xx      V_yy      V_zz      V_xy      V_xz      V_yz
---------------------------------------------------------------------
   1      -5.416   -15.988    21.404   -13.189    46.751    23.188
   2      -5.416   -15.988    21.404   -13.189   -46.751   -23.188
   3      -4.861   -15.808    20.669    13.691    47.227   -22.138
   4      -4.861   -15.808    20.669    13.691   -47.227    22.138
   5      -4.861   -15.808    20.669   -13.691    47.227    22.138
   6      -4.861   -15.808    20.669   -13.691   -47.227   -22.138
   7      -5.416   -15.988    21.404    13.189    46.751   -23.188
   8      -5.416   -15.988    21.404    13.189   -46.751    23.188
   9      16.257    19.789   -36.047    42.137    21.841   -35.655
  10      16.257    19.789   -36.047    42.137   -21.841    35.655
  11      15.392    19.976   -35.368   -41.976    21.676    36.124
  12      15.392    19.976   -35.368   -41.976   -21.676   -36.124
  13      15.392    19.976   -35.368    41.976    21.676   -36.124
  14      15.392    19.976   -35.368    41.976   -21.676    36.124
  15      16.257    19.789   -36.047   -42.137    21.841    35.655
  16      16.257    19.789   -36.047   -42.137   -21.841   -35.655
  17      89.867  -252.096   162.229    76.616    25.266    57.154
  18      89.867  -252.096   162.229    76.616   -25.266   -57.154
  19      87.807  -251.067   163.259   -82.241    22.351   -65.535
  20      87.807  -251.067   163.259   -82.241   -22.351    65.535
  21      87.807  -251.067   163.259    82.241    22.351    65.535
  22      87.807  -251.067   163.259    82.241   -22.351   -65.535
  23      89.867  -252.096   162.229   -76.616    25.266   -57.154
  24      89.867  -252.096   162.229   -76.616   -25.266    57.154
```

At O2, atom 9 of the table, the tensor's principal values are 13.55, 62.60 and -76.15 V/Å². As 1 V/Å² is 10²⁰ V/m², Vzz = -7.615×10²¹ V/m², and η = |1.355 − (6.260)|/7.615 = 0.64. Its coupling is C_Q = eQVzz/h = 0.02418 × (-25.6) × (-7.615) = 4.714 MHz.

| Site | Atoms | Vzz (10²¹ V/m²) | η |
| --- | --- | --- | --- |
| O1 | 8 | +5.913 ± 0.095 | 0.95 ± 0.03 |
| O2 | 8 | -7.615 ± 0.473 | 0.64 ± 0.08 |
| Po1 | 8 | -26.407 ± 1.207 | 0.35 ± 0.01 |

| Site | Nucleus | C_Q (MHz) | Lines with no applied or hyperfine field (MHz) |
| --- | --- | --- | --- |
| O1 | ¹⁷O | -3.66 ± 0.06 | 0.94, 0.98 |
| O2 | ¹⁷O | +4.71 ± 0.29 | 0.97, 1.32 |

## Po, a competing phase

Within 0.02 Å its space group is P3221, and its cell of 3 atoms has these vectors in Å, which fix x, y and z: a₁ = (3.9575, -2.2825, 0.0081); a₂ = (3.9575, 2.2825, 0.0081); a₃ = (-0.0054, 0.0000, 6.2515). Each atom's number in VASP's tables for this cell (a supercell has its own), its site and its fractional coordinates are:

```
  1 Po1   0.99999 0.71497 0.66688
  2 Po1   0.28503 0.00001 0.33312
  3 Po1   0.71505 0.28495 0.00000
```

| Site | Atoms in the cell | Neighbours (within 1.2 times either atom's nearest, as they are or scaled by covalent radii, with no atom but hydrogen between; a cation among anions lists only those) |
| --- | --- | --- |
| Po1 | 3 | 2 Po at 3.07 Å; 4 Po at 3.53 Å |

The main run is in r²SCAN, on a 11×11×7 mesh of k-points. Its settings, its last cycles and its gradients are:

```
ENCUT = 600
LASPH = True
EDIFF = 6e-07
ISMEAR = 0
SIGMA = 0.1
METAGGA = R2SCAN
LEFG = True

       N       E                     dE             d eps       ncg     rms          rms(c)
DAV:   6    -0.178122612655E+03   -0.22219E-05   -0.16364E-06 16536   0.210E-02    0.195E-03
DAV:   7    -0.178122613535E+03   -0.87954E-06   -0.44883E-07 11088   0.165E-02    0.392E-04
DAV:   8    -0.178122613554E+03   -0.19700E-07   -0.12807E-07  9720   0.135E-02
   1 F= -.17812261E+03 E0= -.17812261E+03  d E =-.639044E-05

Electric field gradients (V/A^2)
---------------------------------------------------------------------
 ion       V_xx      V_yy      V_zz      V_xy      V_xz      V_yz
---------------------------------------------------------------------
   1     100.181  -426.196   326.015   452.452  -310.047   538.512
   2     100.181  -426.196   326.015  -452.452  -310.047  -538.512
   3    -686.101   359.087   327.014    -0.000   620.957     0.000
```

For an error bar it is repeated in LAK, on a 11×11×7 mesh of k-points. Its settings, its last cycles and its gradients are:

```
ENCUT = 600
LASPH = True
EDIFF = 6e-07
ISMEAR = 0
SIGMA = 0.1
METAGGA = LAK
LEFG = True

       N       E                     dE             d eps       ncg     rms          rms(c)
DAV:   6     0.163332803991E+03   -0.26619E-04   -0.30263E-05 22712   0.596E-02    0.680E-03
DAV:   7     0.163332786058E+03   -0.17933E-04   -0.46681E-05 18992   0.425E-02    0.248E-03
DAV:   8     0.163332785808E+03   -0.25003E-06   -0.21645E-06 18184   0.169E-02
   1 F= 0.16333279E+03 E0= 0.16333280E+03  d E =-.338022E-04

Electric field gradients (V/A^2)
---------------------------------------------------------------------
 ion       V_xx      V_yy      V_zz      V_xy      V_xz      V_yz
---------------------------------------------------------------------
   1      88.224  -363.455   275.231   388.564  -269.807   469.070
   2      88.224  -363.455   275.231  -388.564  -269.807  -469.070
   3    -586.392   310.262   276.131    -0.000   540.367     0.000
```

At Po1, atom 1 of the table, the tensor's principal values are 359.98, 621.46 and -981.44 V/Å². As 1 V/Å² is 10²⁰ V/m², Vzz = -98.144×10²¹ V/m², and η = |35.998 − (62.146)|/98.144 = 0.27.

| Site | Atoms | Vzz (10²¹ V/m²) | η |
| --- | --- | --- | --- |
| Po1 | 3 | -98.144 ± 13.408 | 0.27 ± <0.01 |

## Mössbauer parameters from our DFT code

A Mössbauer spectrum senses three things at a nucleus. The electrons' density there moves the centre of the lines, which is the isomer shift. An electric field gradient splits them through the nucleus's quadrupole moment, and a magnetic field splits them through its magnetic moment.

The VASP runs don't give the electrons' total density at a nucleus, so a second plane-wave program, our DFT code, was given the same cell and atomic positions for S7 and GeO2. It was set to use r²SCAN and HSE06, a cutoff of 500 eV, Gaussian smearing and no spin–orbit coupling, with the atoms held still. Its PAW datasets are its own defaults, not VASP's. It was given no Hubbard U.

Our DFT code returns values at every nucleus. Those at Ge, which this study treats as a Mössbauer element, are listed below, rounded and with the atoms numbered as in VASP's tables. The column 'density' is the electrons' density at the nucleus in e/Å³. The last six columns are the Cartesian components of the electric field gradient in 10²¹ V/m².

```
S7, r²SCAN, 4×3×2 k-points, smearing of 0.03 eV
warnings on these values: cutoff_below_recommended, gradients_without_spin_orbit
atom site       density       xx       yy       zz       xy       xz       yz
  13 Ge1     210018.970   -3.159    2.819    0.340   -0.389   -0.271    0.026
  14 Ge2     210018.075    0.854   -0.390   -0.464    1.322    0.112    0.105
  15 Ge2     210018.065    0.837   -0.388   -0.449    1.316    0.151    0.038
  16 Ge1     210018.964   -3.155    2.817    0.338   -0.389   -0.263    0.024

S7, HSE06, 4×3×2 k-points, smearing of 0.03 eV
warnings on these values: cutoff_below_recommended, gradients_without_spin_orbit
atom site       density       xx       yy       zz       xy       xz       yz
  13 Ge1     209951.287   -3.353    3.054    0.299   -0.421   -0.284    0.028
  14 Ge2     209950.659    0.839   -0.377   -0.463    1.343    0.113    0.108
  15 Ge2     209950.651    0.821   -0.375   -0.446    1.337    0.152    0.038
  16 Ge1     209951.281   -3.349    3.053    0.296   -0.420   -0.275    0.026
```

```
GeO2, r²SCAN, 6×4×4 k-points, smearing of 0.03 eV
warnings on these values: none
atom site       density       xx       yy       zz       xy       xz       yz
   5 Ge1     210012.612    1.553    1.553   -3.106   -0.726    0.000    0.000
   6 Ge1     210012.612    1.553    1.553   -3.106    0.726    0.000    0.000

GeO2, HSE06, 6×4×4 k-points, smearing of 0.03 eV
warnings on these values: none
atom site       density       xx       yy       zz       xy       xz       yz
   5 Ge1     209945.647    1.750    1.750   -3.500   -0.717    0.000    0.000
   6 Ge1     209945.647    1.750    1.750   -3.500    0.717    0.000    0.000
```

The warning gradients_without_spin_orbit means that spin–orbit coupling, which was left out, can change the field gradients at and near heavy atoms.

Where a site has several atoms, its value is their mean. Where r²SCAN gives a and HSE06 gives b, the result is (a + b)/2 ± |a − b|/2. That ± shows how much the choice of functional matters. It leaves out any error that both runs share, such as from the structure or from the atoms' vibrations.

The isomer shift between two sites of one isotope is δ = α Δρ, where Δρ is the difference between the electrons' densities at their nuclei. The factor α depends on how the nucleus's size changes when it is excited, and can have either sign. These runs don't give α, so no shift is stated in mm/s, and whether a spectrometer would resolve two sites is left open. The ratios between one element's differences in density are still those between its differences in isomer shift. A measured line also moves with the atoms' vibrations (the second-order Doppler shift), which isn't included.

Nearly all of the density at a nucleus comes from the innermost shells, which bonding hardly changes, and its total depends on the functional. So a difference is only taken within one functional, from a calculated site that serves as the element's zero. The zero for Ge is Ge1 of GeO2. There r²SCAN's total minus HSE06's is 210012.612 − 209945.647 = +66.965 e/Å³.

| Phase | Site | Atoms | r²SCAN | HSE06 | Density difference Δρ (e/Å³) |
| --- | --- | --- | --- | --- | --- |
| S7 | Ge1 | 2 | 210018.967 − 210012.612 = +6.355 | 209951.284 − 209945.647 = +5.637 | +6.00 ± 0.36 |
| S7 | Ge2 | 2 | 210018.070 − 210012.612 = +5.458 | 209950.655 − 209945.647 = +5.008 | +5.23 ± 0.23 |
| GeO2 | Ge1 | 2 | 210012.612 − 210012.612 = +0.000 | 209945.647 − 209945.647 = +0.000 | 0 (by definition) |

Between S7 and a competing phase, the two sites of Ge in the table that an isomer shift would separate least are Ge2 of S7 and Ge1 of GeO2. Their difference is 210018.070 − 210012.612 = +5.458 e/Å³ in r²SCAN and 209950.655 − 209945.647 = +5.008 e/Å³ in HSE06, or +5.23 ± 0.23 e/Å³.

The field gradient sets the quadrupole splitting, and our DFT code's is a second program's value to set beside VASP's. Each atom's tensor above is diagonalised by itself, and the site's eigenvalues are named so that |Vzz| ≥ |Vyy| ≥ |Vxx|. The asymmetry is η = (Vxx − Vyy)/Vzz. The eigenvalues are in 10²¹ V/m².

| Phase | Site | Functional | Vxx | Vyy | Vzz | η |
| --- | --- | --- | --- | --- | --- | --- |
| S7 | Ge1 | r²SCAN | +0.358 | +2.844 | -3.202 | (0.358 − 2.844)/(-3.202) = 0.776 |
| S7 | Ge1 | HSE06 | +0.318 | +3.082 | -3.399 | (0.318 − 3.082)/(-3.399) = 0.813 |
| S7 | Ge2 | r²SCAN | -0.465 | -1.230 | +1.695 | (-0.465 − (-1.230))/1.695 = 0.451 |
| S7 | Ge2 | HSE06 | -0.463 | -1.245 | +1.707 | (-0.463 − (-1.245))/1.707 = 0.458 |
| GeO2 | Ge1 | r²SCAN | +0.827 | +2.279 | -3.106 | (0.827 − 2.279)/(-3.106) = 0.467 |
| GeO2 | Ge1 | HSE06 | +1.033 | +2.467 | -3.500 | (1.033 − 2.467)/(-3.500) = 0.410 |

Taken together, the runs give these gradients.

| Phase | Site | Atoms | Vzz (10²¹ V/m²) | η |
| --- | --- | --- | --- | --- |
| S7 | Ge1 | 2 | -3.30 ± 0.10 | 0.79 ± 0.02 |
| S7 | Ge2 | 2 | +1.70 ± 0.01 | 0.45 ± <0.01 |
| GeO2 | Ge1 | 2 | -3.30 ± 0.20 | 0.44 ± 0.03 |

The DFT code runs printed above had no spin, so they give no magnetic field at a nucleus.

## Pictures

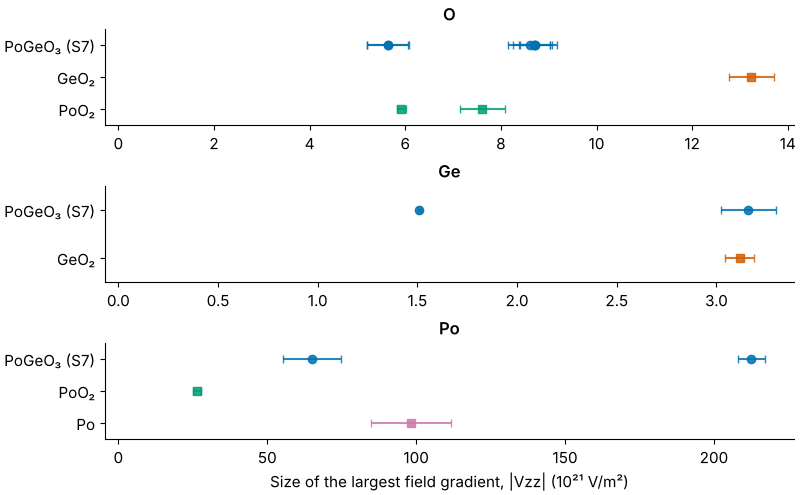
The size of the largest principal field gradient, |Vzz|, at each site of PoGeO3 (S7), as circles, and of its competing phases, as squares, in VASP's r²SCAN. A bar is the change to LAK. Each element has its own scale.

Each is the whole time from the start to the converged result. Like runs can differ several times over from one machine to another.

```
Our DFT code, r²SCAN, densities at the nuclei, PoGeO3 (S7), 20 atoms, 500 eV, 4×3×2 k-points: 0.28 min on 16 virtual CPU cores (Intel(R) Xeon(R) Processor @ 2.30GHz)
Our DFT code, HSE06, densities at the nuclei, PoGeO3 (S7), 20 atoms, 500 eV, 4×3×2 k-points: 2.6 min on 16 virtual CPU cores (Intel(R) Xeon(R) Processor @ 2.50GHz)
Our DFT code, r²SCAN, densities at the nuclei, GeO2, 6 atoms, 500 eV, 6×4×4 k-points: 0.02 min on 16 virtual CPU cores (Intel(R) Xeon(R) Processor @ 2.30GHz)
Our DFT code, HSE06, densities at the nuclei, GeO2, 6 atoms, 500 eV, 6×4×4 k-points: 0.17 min on 16 virtual CPU cores (Intel(R) Xeon(R) Processor)
```

## Warnings and later runs

These are from the report's output for this calculation, and apply here too.

Warning: VASP freezes the atoms' inner shells, so their response is missing from its field gradients, and from their ±. In tests with a second program, our DFT code, freezing them usually left the gradients too small at Ge and Po, often by more than such a ±. Any quadrupole coupling, splitting or resonance there would share that error.

Further known sources of error: the PAW files or their frozen cores.
